# Isotope shifts of the vibrations: CaAlSClO, polymorph S2

The nominal charges in CaAlSClO are Ca +2, Al +3, S -2, Cl -1 and O -2.

The modes are from r²SCAN+rVV10, in our DFT code.

Changing an isotope changes the masses and leaves the force constants alone, so the shifts show which atoms each line belongs to. The dynamical matrix was built again from the force constants that were calculated for the vibrations at Γ, with each of the elements below in turn given another mass, and modes were paired by the overlap of their eigenvectors. A star marks a pair whose squared overlap is under 0.7, where the new mass mixes neighbouring modes and the shift means little. The masses are physical constants.

| Element | Usual mass (amu) | Substituted mass (amu) |
| --- | --- | --- |
| O | 15.999 | 17.999 |
| S | 32.060 | 33.968 |
| Cl | 35.450 | 36.966 |
| Ca | 40.078 | 43.955 |

| cm⁻¹ | Symmetry | O's share (%), and shift with ¹⁸O (cm⁻¹) | S's share (%), and shift with ³⁴S (cm⁻¹) | Cl's share (%), and shift with ³⁷Cl (cm⁻¹) | Ca's share (%), and shift with ⁴⁴Ca (cm⁻¹) |
| --- | --- | --- | --- | --- | --- |
| 40.4 | A | 9, -0.22 | 7, -0.08 | 53, -0.46 | 19, -0.38 |
| 40.9 | A | 1, -0.02 | 7, -0.09 | 66, -0.55 | 24, -0.47 |
| 48.4 | A | 0, -0.01 | 22, -0.31 | 39, -0.40 | 39, -0.90 |
| 50.6 | A | 10, -0.31 | 16, -0.25 | 38, -0.42 | 23, -0.56 |
| 53.5 | A | 1, -0.03 | 12, -0.20 | 59, -0.67 | 26, -0.68 |
| 59.3 | A | 11, -0.39 | 12, -0.20 | 39, -0.48 | 25, -0.73 |
| 61.9 | A | 3, -0.10 | 25, -0.48 | 41, -0.54 | 28, -0.83 |
| 64.7 | A | 6, -0.25 | 10, -0.18 | 59, -0.78 | 15, -0.43 |
| 71.2 | A | 3, -0.12 | 14, -0.30 | 45, -0.68 | 34, -1.15 |
| 73.0 | A | 3, -0.13 | 6, -0.13 | 69, -1.08 | 19, -0.70 |
| 75.1 | A | 5, -0.25 | 28, -0.61 | 22, -0.36 | 37, -1.37 |
| 76.4 | A | 5, -0.22 | 14, -0.32 | 49, -0.76 | 26, -0.87 |
| 78.9 | A | 2, -0.11 | 17, -0.46 | 53, -0.88 | 25, -1.03 |
| 79.9 | A | 5, -0.22 | 22, -0.49 | 36, -0.60 | 32, -1.13 |
| 82.2 | A | 1, -0.07 | 31, -0.74 | 30, -0.53 | 35, -1.37 |
| 82.7 | A | 4, -0.18 | 18, -0.43 | 38, -0.66 | 35, -1.37 |
| 87.1 | A | 2, -0.11 | 20, -0.52 | 24, -0.45 | 51, -2.07 |
| 88.7 | A | 1, -0.08 | 16, -0.43 | 41, -0.77 | 39, -1.64 |
| 91.9 | A | 2, -0.12 | 23, -0.65 | 27, -0.53 | 45, -1.96 |
| 94.2 | A | 1, -0.04 | 17, -0.47 | 48, -0.93 | 34, -1.51 |
| 97.2 | A | 1, -0.08 | 26, -0.76 | 28, -0.58 | 42, -1.97 |
| 98.7 | A | 3, -0.16 | 20, -0.58 | 40, -0.85 | 34, -1.61 |
| 101.5 | A | 1, -0.04 | 16, -0.51 | 38, -0.82 | 44, -2.17 |
| 102.7 | A | 4, -0.23 | 19, -0.57 | 38, -0.82 | 33, -1.59 |
| 104.7 | A | 4, -0.26 | 15, -0.47 | 47, -1.01 | 27, -1.34 |
| 107.9 | A | 3, -0.20 | 19, -0.60 | 35, -0.78 | 38, -1.94 |
| 110.4 | A | 1, -0.04 | 6, -0.21 | 61, -1.39 | 31, -1.62 |
| 112.6 | A | 1, -0.05 | 8, -0.28 | 52, -1.25 | 37, -2.04 |
| 113.5 | A | 3, -0.24 | 21, -0.70 | 37, -0.90 | 33, -1.72 |
| 116.7 | A | 2, -0.18 | 14, -0.46 | 52, -1.26 | 27, -1.50 |
| 119.7 | A | 2, -0.18 | 20, -0.72 | 47, -1.21 | 25, -1.52 |
| 122.4 | A | 1, -0.11 | 20, -0.71 | 41, -1.08 | 35, -1.97 |
| 124.5 | A | 1, -0.06 | 11, -0.41 | 53, -1.39 | 34, -2.10 |
| 125.9 | A | 3, -0.22 | 10, -0.39 | 53, -1.45 | 29, -1.84 |
| 129.2 | A | 3, -0.24 | 25, -0.98 | 53, -1.49 | 14, -0.87* |
| 129.9 | A | 2, -0.16 | 17, -0.66 | 55, -1.52 | 22, -1.74* |
| 130.8 | A | 3, -0.28 | 16, -0.65 | 44, -1.18 | 31, -1.49* |
| 133.7 | A | 3, -0.27 | 22, -0.96 | 42, -1.25 | 28, -1.69 |
| 135.0 | A | 2, -0.20 | 24, -0.83 | 45, -1.18 | 23, -1.70* |
| 135.6 | A | 3, -0.25 | 27, -1.08 | 38, -1.08 | 28, -1.60 |
| 136.4 | A | 5, -0.37 | 21, -0.84 | 41, -1.10 | 26, -1.56 |
| 138.4 | A | 4, -0.39 | 36, -1.40 | 27, -0.74 | 24, -1.54 |
| 142.9 | A | 6, -0.62 | 31, -1.66* | 29, -1.30* | 24, -1.72 |
| 143.3 | A | 4, -0.32 | 31, -0.91* | 37, -0.66* | 22, -1.54 |
| 147.5 | A | 2, -0.22 | 27, -1.40 | 28, -0.97 | 38, -2.77 |
| 148.4 | A | 5, -0.45 | 35, -1.32 | 26, -0.72 | 24, -1.52 |
| 151.8 | A | 5, -0.51 | 25, -1.24 | 29, -1.01 | 34, -2.40 |
| 152.7 | A | 2, -0.19 | 22, -0.95 | 46, -1.40 | 25, -1.64 |
| 156.9 | A | 2, -0.25 | 36, -1.73 | 24, -0.79 | 31, -2.33 |
| 157.7 | A | 5, -0.54 | 38, -1.74 | 28, -0.91 | 19, -1.46 |
| 160.8 | A | 8, -0.82 | 33, -1.56 | 24, -0.86 | 22, -1.70 |
| 162.5 | A | 13, -1.41 | 27, -1.36 | 15, -0.53 | 24, -1.93 |
| 163.9 | A | 3, -0.35 | 32, -1.63 | 29, -1.08 | 28, -2.13 |
| 165.8 | A | 4, -0.43 | 43, -1.91 | 26, -0.90 | 19, -1.73 |
| 167.1 | A | 9, -1.04 | 14, -0.69 | 44, -1.56 | 18, -1.27 |
| 168.2 | A | 3, -0.32 | 16, -0.77 | 49, -1.65 | 27, -1.93 |
| 170.8 | A | 10, -1.08 | 20, -1.08 | 29, -1.03 | 21, -1.71 |
| 172.6 | A | 10, -1.03 | 32, -1.64 | 13, -0.44 | 24, -1.98 |
| 174.5 | A | 9, -0.87 | 21, -0.98 | 28, -0.95 | 22, -1.68 |
| 176.8 | A | 11, -1.07 | 26, -1.36 | 31, -1.14 | 16, -1.30 |
| 178.9 | A | 5, -0.57 | 29, -1.51 | 30, -1.14 | 26, -2.16 |
| 180.7 | A | 5, -0.56 | 29, -1.45 | 30, -1.15 | 23, -1.94 |
| 183.2 | A | 2, -0.25 | 19, -1.00 | 43, -1.49 | 30, -2.43 |
| 186.3 | A | 5, -0.59 | 41, -2.14 | 16, -0.71 | 25, -2.23 |
| 187.5 | A | 6, -0.76 | 31, -1.83 | 23, -0.89 | 28, -2.80 |
| 188.6 | A | 7, -0.80 | 26, -1.56 | 26, -1.05 | 20, -1.74 |
| 190.8 | A | 8, -0.87 | 29, -1.63 | 19, -0.76 | 25, -2.37* |
| 191.5 | A | 6, -0.77 | 31, -1.45 | 20, -0.75 | 29, -1.98* |
| 193.8 | A | 6, -0.69 | 22, -1.25 | 26, -1.08 | 36, -3.19 |
| 196.3 | A | 5, -0.65 | 27, -1.52 | 34, -1.34 | 27, -2.27 |
| 198.0 | A | 6, -0.77 | 31, -1.99 | 33, -1.53 | 18, -1.65 |
| 199.7 | A | 4, -0.56 | 39, -2.10 | 33, -1.27 | 17, -1.60 |
| 202.0 | A | 5, -0.99 | 46, -2.69 | 26, -1.41 | 17, -1.78 |
| 203.2 | A | 6, -1.35* | 26, -1.53 | 34, -1.32 | 25, -2.42 |
| 204.0 | A | 10, -1.08* | 25, -1.44 | 25, -0.98 | 20, -1.69 |
| 206.3 | A | 11, -1.26 | 24, -1.65 | 22, -0.85 | 26, -2.57 |
| 208.9 | A | 6, -0.47* | 36, -2.16 | 16, -0.84 | 31, -2.88 |
| 210.3 | A | 10, -2.33* | 17, -1.44* | 33, -1.22 | 26, -2.18 |
| 211.0 | A | 14, -1.08* | 30, -1.14* | 12, -0.47 | 20, -1.88 |
| 213.5 | A | 23, -2.60 | 17, -0.96 | 6, -0.27 | 11, -1.08 |
| 216.4 | A | 5, -0.67 | 32, -2.02 | 28, -1.33 | 26, -2.39 |
| 218.6 | A | 6, -0.76 | 26, -1.53 | 27, -1.08 | 32, -3.03 |
| 221.7 | A | 7, -1.05 | 23, -1.44 | 30, -1.35 | 34, -3.29 |
| 228.6 | A | 5, -0.97 | 27, -1.88 | 25, -1.21 | 34, -3.60 |
| 230.5 | A | 8, -1.91* | 30, -2.22 | 24, -1.24 | 33, -3.63 |
| 233.0 | A | 12, -2.23* | 21, -1.86* | 17, -1.01* | 40, -4.50* |
| 233.4 | A | 6, -1.11* | 22, -1.02* | 24, -1.02* | 41, -3.86* |
| 235.9 | A | 16, -2.32* | 12, -0.91 | 17, -0.82 | 34, -4.46* |
| 237.7 | A | 13, -1.41 | 28, -2.30 | 20, -0.99 | 31, -2.98 |
| 238.9 | A | 4, -0.57 | 26, -1.27* | 25, -1.18 | 42, -4.66 |
| 239.6 | A | 7, -0.81 | 37, -2.70* | 13, -0.68 | 31, -2.82 |
| 243.3 | A | 6, -0.81 | 14, -1.10 | 40, -1.83 | 38, -4.01 |
| 246.0 | A | 8, -1.78* | 14, -0.99 | 20, -0.99 | 50, -5.35 |
| 248.0 | A | 12, -2.01* | 25, -1.84 | 23, -1.22 | 32, -3.97 |
| 250.7 | A | 14, -1.93 | 22, -1.68 | 20, -1.09 | 34, -4.02 |
| 253.1 | A | 5, -1.03 | 37, -2.86 | 19, -1.23 | 30, -3.55 |
| 254.1 | A | 8, -1.49* | 15, -1.37 | 23, -1.24 | 49, -5.71 |
| 256.0 | A | 6, -1.08 | 30, -2.08* | 23, -1.16 | 35, -4.02 |
| 257.5 | A | 10, -1.75* | 29, -2.29 | 27, -1.31 | 28, -2.61* |
| 259.3 | A | 9, -2.15* | 27, -2.20 | 13, -0.86 | 41, -5.71* |
| 260.7 | A | 4, -0.80 | 20, -1.28 | 25, -1.09 | 46, -4.48* |
| 262.9 | A | 12, -1.58 | 29, -1.94 | 14, -0.73 | 35, -4.50 |
| 263.6 | A | 17, -4.98* | 32, -2.21 | 13, -0.63 | 28, -3.28 |
| 265.6 | A | 23, -2.72* | 13, -0.95 | 8, -0.44 | 24, -3.92* |
| 269.0 | A | 24, -3.39* | 17, -0.90* | 8, -0.43 | 36, -3.31* |
| 269.9 | A | 18, -2.66* | 36, -2.64* | 4, -0.24 | 28, -2.36* |
| 271.1 | A | 13, -1.58* | 19, -1.49 | 14, -0.79 | 46, -6.09 |
| 273.4 | A | 11, -1.79 | 24, -1.81 | 26, -1.44 | 31, -3.42 |
| 276.7 | A | 12, -1.09 | 22, -1.40 | 16, -0.83 | 44, -4.47 |
| 278.5 | A | 33, -4.97* | 14, -1.06 | 16, -0.79 | 21, -2.36 |
| 285.2 | A | 26, -3.93 | 31, -2.67 | 2, -0.09 | 24, -2.73 |
| 289.4 | A | 13, -2.54 | 33, -2.72 | 3, -0.17 | 33, -4.15 |
| 290.6 | A | 16, -2.34 | 33, -2.52 | 9, -0.50 | 29, -3.47 |
| 295.9 | A | 23, -4.57 | 8, -0.66 | 1, -0.07 | 5, -0.46 |
| 298.8 | A | 20, -4.06 | 13, -1.14 | 4, 0.13* | 11, -0.45 |
| 299.4 | A | 19, -3.11 | 14, -0.94 | 16, -1.27* | 30, -4.82 |
| 310.2 | A | 27, -6.68 | 29, -2.65 | 2, -0.13 | 31, -4.53 |
| 318.7 | A | 27, -6.41 | 31, -2.88 | 1, -0.09 | 30, -4.61 |
| 319.6 | A | 46, -8.67 | 12, -1.23 | 0, -0.01 | 4, -0.47 |
| 322.6 | A | 31, -5.00 | 24, -1.92 | 0, -0.02 | 10, -1.18 |
| 326.1 | A | 60, -11.13 | 22, -2.04 | 0, -0.03 | 4, -0.46 |
| 330.4 | A | 52, -8.25 | 24, -2.17 | 0, -0.02 | 8, -0.96 |
| 331.0 | A | 56, -9.37 | 20, -1.85 | 0, -0.03 | 9, -1.03 |
| 340.4 | A | 45, -8.39 | 18, -1.74 | 0, -0.01 | 5, -0.68 |
| 345.2 | A | 39, -9.07 | 9, -1.46* | 0, -0.01 | 2, -0.28 |
| 347.1 | A | 30, -5.54 | 26, -2.05* | 1, -0.04 | 8, -1.20 |
| 349.1 | A | 43, -6.74* | 14, -1.30 | 0, -0.01 | 4, -0.41 |
| 365.9 | A | 51, -10.65 | 25, -2.64 | 0, -0.01 | 4, -0.65 |
| 369.0 | A | 45, -10.23 | 24, -2.61 | 0, -0.01 | 3, -0.51 |
| 372.4 | A | 40, -7.25 | 31, -3.19 | 0, -0.02 | 4, -0.66 |
| 380.4 | A | 41, -8.55 | 28, -3.00 | 0, -0.01 | 2, -0.27 |
| 412.2 | A | 45, -11.21 | 31, -3.81 | 0, 0.00 | 2, -0.41 |
| 424.7 | A | 19, -4.82 | 31, -3.70 | 0, -0.01 | 0, -0.06 |
| 431.1 | A | 18, -4.66 | 31, -3.76 | 0, -0.01 | 1, -0.09 |
| 436.9 | A | 15, -3.98 | 24, -3.04 | 0, -0.01 | 0, -0.05 |
| 441.4 | A | 19, -5.09 | 28, -3.42 | 0, -0.01 | 0, -0.06 |
| 451.1 | A | 24, -6.52 | 31, -4.00 | 0, -0.01 | 0, -0.08 |
| 466.8 | A | 29, -7.45 | 20, -1.59* | 0, -0.03 | 0, -0.07 |
| 467.9 | A | 14, -3.84 | 30, -4.83* | 0, -0.02 | 0, -0.08 |
| 489.7 | A | 16, -4.68 | 28, -3.92 | 0, 0.00 | 0, -0.04 |
| 501.7 | A | 9, -2.72 | 33, -4.69 | 0, -0.01 | 0, -0.04 |
| 518.8 | A | 4, -1.31 | 24, -3.43 | 0, 0.00 | 0, -0.02 |
| 545.9 | A | 10, -3.38 | 14, -2.09 | 0, -0.01 | 0, -0.04 |
| 549.7 | A | 7, -2.32 | 17, -2.58 | 0, 0.00 | 0, -0.03 |
| 553.6 | A | 4, -1.38* | 13, -2.01 | 0, 0.00 | 0, -0.04 |
| 555.0 | A | 8, -2.92* | 15, -2.18 | 0, -0.01 | 0, -0.04 |
| 559.7 | A | 7, -2.49 | 11, -2.05 | 0, -0.01 | 0, -0.02 |
| 565.8 | A | 7, -2.78 | 15, -1.61* | 0, -0.01 | 0, -0.02 |
| 567.3 | A | 7, -2.53 | 23, -3.87* | 0, -0.01 | 0, -0.02 |
| 573.1 | A | 8, -2.90 | 15, -2.32 | 0, -0.01 | 0, -0.03 |
| 581.1 | A | 8, -3.13 | 18, -2.88 | 0, 0.00 | 0, -0.08 |
| 597.3 | A | 8, -3.18 | 18, -2.99 | 0, -0.01 | 0, -0.02 |
| 607.5 | A | 9, -4.55 | 25, -4.16 | 0, 0.00 | 0, -0.04 |
| 646.5 | A | 69, -24.55 | 1, -0.18 | 0, 0.00 | 0, 0.00 |
| 652.9 | A | 74, -27.50 | 0, -0.04 | 0, 0.00 | 0, -0.01 |
| 655.2 | A | 70, -25.47 | 1, -0.12 | 0, 0.00 | 0, -0.01 |
| 668.6 | A | 75, -28.29 | 1, -0.09 | 0, 0.00 | 0, -0.01 |
| 672.5 | A | 74, -28.22 | 0, -0.03 | 0, 0.00 | 0, 0.00 |
| 675.9 | A | 73, -27.78 | 0, -0.06 | 0, 0.00 | 0, 0.00 |
| 678.6 | A | 74, -28.29 | 1, -0.12 | 0, 0.00 | 0, -0.01 |
| 688.3 | A | 74, -28.61 | 1, -0.13 | 0, 0.00 | 0, -0.01 |
| 692.4 | A | 76, -29.84 | 0, -0.06 | 0, 0.00 | 0, -0.01 |
| 696.8 | A | 73, -28.35 | 1, -0.16 | 0, 0.00 | 0, -0.02 |
| 701.8 | A | 72, -28.47* | 1, -0.13 | 0, 0.00 | 0, -0.01 |
| 704.8 | A | 77, -29.95 | 0, -0.06 | 0, 0.00 | 0, -0.02 |
| 719.0 | A | 77, -31.35 | 0, -0.04 | 0, 0.00 | 0, -0.01 |
| 730.3 | A | 82, -33.44 | 0, -0.03 | 0, 0.00 | 0, -0.02 |
| 734.3 | A | 80, -33.56* | 0, -0.05 | 0, 0.00 | 0, -0.04 |
| 734.7 | A | 81, -32.73* | 0, -0.04 | 0, 0.00 | 0, -0.01 |
| 748.0 | A | 78, -32.96 | 0, -0.07 | 0, 0.00 | 0, -0.03 |
| 755.6 | A | 80, -34.00 | 0, -0.06 | 0, 0.00 | 0, -0.03 |
| 761.0 | A | 75, -31.66 | 0, -0.05 | 0, 0.00 | 0, -0.02 |
| 768.6 | A | 73, -31.66 | 0, -0.08 | 0, -0.01 | 0, -0.06 |
| 773.3 | A | 76, -33.03 | 0, -0.06 | 0, 0.00 | 0, -0.03 |
| 784.3 | A | 69, -30.26 | 1, -0.18 | 0, 0.00 | 0, -0.06 |
| 793.1 | A | 69, -30.46 | 1, -0.14 | 0, 0.00 | 0, -0.05 |
| 800.5 | A | 75, -33.34 | 0, -0.06 | 0, -0.02 | 0, -0.07 |

For a small change of mass, or a mode that the element dominates, and unless the mode mixes with a near one of its own symmetry, a shift is close to ω[√(1 − s(1 − m/m′)) − 1], where m and m′ are the two masses and s is the element's share of the kinetic energy. That is exact for a diatomic molecule, and for any mode to first order in the change of mass. For the mode at 756 cm⁻¹ (A) with ¹⁸O that is 755.6 × [√(1 − 0.804 × 0.1111) − 1] = -34.52 cm⁻¹, against -34.00 from the whole matrix. The shifts are harmonic, and leave out the change of volume and the disorder of a mixture of isotopes.

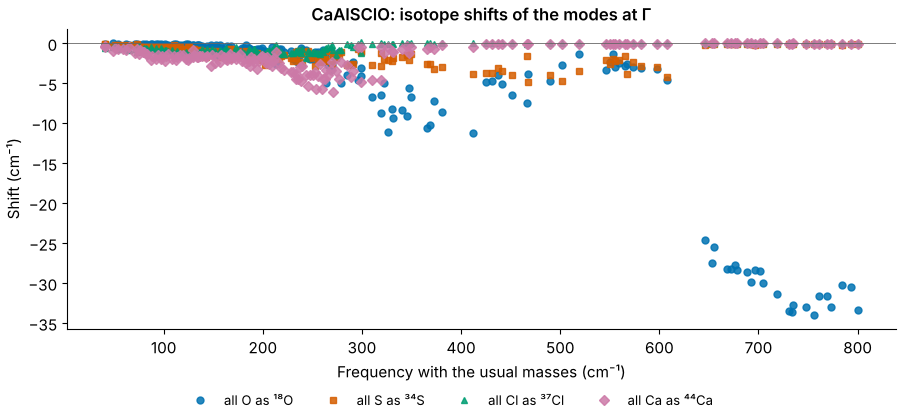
How far each real mode at Γ of polymorph S2 of CaAlSClO moves when all atoms of one element are given another isotope's mass.
